# Fermi surface and conduction: Na4Tl2Zn12Ag3Hg3Au36, polymorph F2

The bands are VASP's, in r²SCAN, with a Hubbard U where the polymorph has one.

The nominal charges in Na4Tl2Zn12Ag3Hg3Au36 are Na +1, Tl +1, Zn +2, Ag +1, Hg +1 and Au -1.

## Fermi surface and conduction of Na4Tl2Zn12Ag3Hg3Au36 (F2)

The values are those of state F2-1, which stands for 37% of the polymorph at 300 K. The other orderings are left out.

The cell, in Å, is the one relaxed in r²SCAN+rVV10, with 60 atoms. Tensors are in its Cartesian frame.

```
    9.6644     0.0000     0.0000
    1.8439    10.4137     0.0000
    2.8052     0.6220    10.1986
```

The density was found in r²SCAN without spin polarisation or U, in VASP, with plane waves to 500 eV on a 4×3×3 mesh. The levels were then calculated on a 6×6×6 mesh, at 112 distinct points, and BoltzTraP2's Fourier series carried them to a 55×49×49 one. All that took 17074 s on 60 CPUs (AMD EPYC). These are the levels of the 8 bands that come nearest to the Fermi level, in eV from VASP's value of it, at the 112 points where one is nearest.

| k | Band 499 | Band 500 | Band 501 | Band 502 | Band 503 | Band 504 | Band 505 | Band 506 |
| --- | --- | --- | --- | --- | --- | --- | --- | --- |
| (0.333, 0, 0.167) | −0.303 | −0.239 | −0.139 | 0.000 | 0.248 | 0.312 | 0.345 | 0.485 |
| (0.333, −0.167, 0.167) | −0.334 | −0.219 | −0.129 | 0.001 | 0.139 | 0.306 | 0.347 | 0.457 |
| (0.167, 0.167, 0.5) | −0.254 | −0.155 | 0.001 | 0.188 | 0.316 | 0.376 | 0.417 | 0.537 |
| (0.333, 0.5, 0.167) | −0.587 | −0.377 | −0.257 | −0.085 | −0.002 | 0.095 | 0.194 | 0.422 |
| (0, 0, 0) | −0.448 | −0.245 | −0.147 | −0.122 | −0.003 | 0.064 | 0.471 | 0.609 |
| (0.5, −0.333, 0.167) | −0.393 | −0.262 | −0.179 | −0.110 | 0.003 | 0.136 | 0.247 | 0.324 |
| (0.5, 0.167, 0.333) | −0.439 | −0.363 | −0.323 | 0.003 | 0.071 | 0.228 | 0.278 | 0.362 |
| (−0.167, 0, 0.167) | −0.375 | −0.271 | −0.177 | −0.069 | 0.004 | 0.102 | 0.136 | 0.348 |
| (0.167, 0.333, 0.333) | −0.534 | −0.179 | −0.004 | 0.243 | 0.526 | 0.578 | 0.735 | 0.921 |
| (−0.333, 0.5, 0.333) | −0.437 | −0.337 | −0.105 | −0.004 | 0.105 | 0.155 | 0.287 | 0.529 |
| (0.5, −0.167, 0.333) | −0.663 | −0.425 | −0.360 | −0.185 | 0.004 | 0.105 | 0.177 | 0.484 |
| (0.5, 0.333, 0.5) | −0.650 | −0.488 | −0.336 | −0.198 | −0.004 | 0.196 | 0.468 | 0.526 |
| (0, 0.5, 0) | −0.225 | −0.006 | 0.044 | 0.264 | 0.329 | 0.412 | 0.446 | 0.513 |
| (0.333, 0.5, 0.333) | −0.514 | −0.276 | −0.214 | −0.006 | 0.045 | 0.174 | 0.428 | 0.455 |
| (0.333, 0.167, 0) | −0.184 | −0.008 | 0.093 | 0.218 | 0.263 | 0.397 | 0.497 | 0.571 |
| (−0.167, 0.167, 0.333) | −0.299 | −0.220 | 0.008 | 0.067 | 0.217 | 0.358 | 0.567 | 0.677 |
| (0.333, −0.333, 0.333) | −0.610 | −0.460 | −0.090 | −0.009 | 0.016 | 0.137 | 0.237 | 0.417 |
| (0.5, 0.333, 0.167) | −0.428 | −0.246 | −0.092 | −0.010 | 0.041 | 0.123 | 0.397 | 0.575 |
| (−0.167, 0, 0.333) | −0.482 | −0.345 | −0.262 | 0.010 | 0.300 | 0.402 | 0.446 | 0.634 |
| (0, 0.167, 0.167) | −0.245 | −0.122 | −0.030 | −0.011 | 0.149 | 0.328 | 0.575 | 0.700 |
| (0.333, 0.167, 0.333) | −0.483 | −0.354 | −0.102 | −0.021 | 0.011 | 0.254 | 0.336 | 0.511 |
| (0.167, 0.333, 0.167) | −0.505 | −0.425 | −0.208 | 0.012 | 0.062 | 0.209 | 0.375 | 0.857 |
| (0.167, −0.167, 0.333) | −0.364 | −0.304 | −0.012 | 0.128 | 0.203 | 0.313 | 0.391 | 0.513 |
| (0.5, 0.333, 0) | −0.274 | −0.087 | −0.013 | 0.094 | 0.113 | 0.226 | 0.314 | 0.429 |
| (0.167, 0, 0.167) | −0.367 | −0.241 | −0.155 | −0.013 | 0.080 | 0.128 | 0.299 | 0.435 |
| (−0.333, 0.333, 0.167) | −0.376 | −0.162 | −0.069 | −0.013 | 0.080 | 0.197 | 0.300 | 0.483 |
| (0.167, 0.333, 0) | −0.429 | −0.293 | −0.146 | −0.058 | 0.014 | 0.211 | 0.256 | 0.326 |
| (−0.333, 0.167, 0.167) | −0.318 | −0.164 | −0.053 | 0.014 | 0.105 | 0.221 | 0.309 | 0.441 |
| (0.333, 0.5, 0.5) | −0.575 | −0.424 | −0.251 | 0.014 | 0.202 | 0.356 | 0.419 | 0.469 |
| (−0.167, 0.5, 0.167) | −0.447 | −0.110 | −0.064 | 0.015 | 0.231 | 0.430 | 0.581 | 0.717 |
| (0.167, −0.167, 0.167) | −0.324 | −0.140 | −0.016 | 0.017 | 0.064 | 0.280 | 0.310 | 0.433 |
| (−0.333, 0, 0.167) | −0.472 | −0.345 | −0.191 | −0.108 | 0.017 | 0.152 | 0.263 | 0.396 |
| (0.5, 0.167, 0.167) | −0.086 | 0.017 | 0.057 | 0.113 | 0.187 | 0.209 | 0.294 | 0.428 |
| (−0.333, −0.167, 0.167) | −0.266 | −0.159 | −0.084 | −0.017 | 0.153 | 0.214 | 0.315 | 0.381 |
| (0, 0, 0.333) | −0.221 | −0.176 | −0.093 | 0.017 | 0.351 | 0.440 | 0.447 | 0.668 |
| (0.5, 0, 0.167) | −0.293 | −0.201 | −0.129 | −0.089 | −0.019 | 0.276 | 0.372 | 0.420 |
| (0, 0.5, 0.333) | −0.257 | −0.162 | −0.061 | −0.019 | 0.207 | 0.374 | 0.415 | 0.808 |
| (0.167, 0.333, 0.5) | −0.469 | −0.059 | −0.019 | 0.061 | 0.333 | 0.551 | 0.629 | 0.729 |
| (−0.167, 0.333, 0.5) | −0.483 | −0.172 | 0.019 | 0.090 | 0.150 | 0.258 | 0.461 | 0.540 |
| (−0.333, 0.167, 0.333) | −0.378 | −0.268 | −0.190 | −0.122 | 0.020 | 0.106 | 0.191 | 0.313 |
| (0.167, 0.167, 0.167) | −0.398 | −0.288 | −0.239 | −0.021 | 0.045 | 0.162 | 0.431 | 0.604 |
| (0.333, 0, 0.5) | −0.525 | −0.348 | −0.319 | −0.174 | 0.021 | 0.135 | 0.253 | 0.363 |
| (0.333, 0.5, 0) | −0.438 | −0.346 | −0.231 | −0.154 | −0.022 | 0.127 | 0.273 | 0.492 |
| (0.5, 0, 0.333) | −0.456 | −0.350 | −0.270 | −0.207 | −0.105 | 0.023 | 0.100 | 0.233 |
| (−0.333, 0.167, 0.5) | −0.450 | −0.409 | −0.264 | −0.185 | −0.073 | 0.023 | 0.177 | 0.353 |
| (−0.333, 0.5, 0.167) | −0.538 | −0.490 | −0.279 | 0.024 | 0.240 | 0.328 | 0.454 | 0.550 |
| (−0.333, −0.167, 0.333) | −0.518 | −0.399 | −0.355 | −0.024 | 0.156 | 0.336 | 0.444 | 0.562 |
| (0, 0, 0.5) | −0.321 | −0.260 | −0.114 | −0.027 | 0.106 | 0.657 | 0.699 | 0.753 |
| (0, −0.167, 0.167) | −0.270 | −0.213 | −0.028 | 0.034 | 0.191 | 0.308 | 0.349 | 0.490 |
| (0.5, −0.167, 0.167) | −0.324 | −0.148 | −0.069 | −0.029 | 0.058 | 0.143 | 0.264 | 0.405 |
| (0, 0.5, 0.167) | −0.294 | −0.124 | 0.030 | 0.119 | 0.430 | 0.652 | 0.742 | 0.780 |
| (0.5, 0.5, 0.167) | −0.456 | −0.411 | −0.315 | −0.277 | −0.190 | 0.031 | 0.144 | 0.433 |
| (−0.167, −0.167, 0.333) | −0.354 | −0.137 | −0.099 | 0.031 | 0.234 | 0.252 | 0.388 | 0.629 |
| (0, 0.167, 0) | −0.279 | −0.211 | −0.159 | −0.071 | −0.032 | 0.241 | 0.378 | 0.622 |
| (−0.167, 0.167, 0) | −0.342 | −0.279 | −0.189 | −0.079 | −0.033 | 0.183 | 0.399 | 0.478 |
| (0.5, 0.333, 0.333) | −0.304 | −0.247 | −0.150 | −0.134 | 0.035 | 0.218 | 0.320 | 0.423 |
| (0.333, −0.167, 0.333) | −0.576 | −0.353 | −0.298 | −0.173 | −0.035 | 0.281 | 0.409 | 0.485 |
| (0.5, 0, 0.5) | −0.473 | −0.426 | −0.372 | −0.310 | −0.206 | −0.099 | 0.035 | 0.085 |
| (0, 0.333, 0.5) | −0.366 | −0.093 | 0.036 | 0.135 | 0.242 | 0.408 | 0.498 | 0.593 |
| (−0.333, 0.333, 0.333) | −0.476 | −0.284 | −0.199 | −0.071 | 0.037 | 0.292 | 0.353 | 0.480 |
| (0.5, 0, 0) | −0.336 | −0.197 | −0.116 | −0.038 | 0.283 | 0.340 | 0.517 | 0.606 |
| (−0.167, 0.5, 0.333) | −0.282 | −0.152 | −0.038 | 0.059 | 0.163 | 0.250 | 0.321 | 0.385 |
| (0, −0.333, 0.167) | −0.044 | 0.039 | 0.091 | 0.189 | 0.253 | 0.395 | 0.485 | 0.569 |
| (−0.333, 0, 0.333) | −0.485 | −0.441 | −0.245 | −0.160 | −0.044 | 0.116 | 0.234 | 0.477 |
| (0.167, 0.167, 0.333) | −0.320 | −0.167 | 0.044 | 0.110 | 0.214 | 0.329 | 0.724 | 0.795 |
| (0, 0.167, 0.333) | −0.153 | −0.054 | 0.046 | 0.262 | 0.311 | 0.517 | 0.655 | 0.771 |
| (0.333, 0.167, 0.5) | −0.567 | −0.387 | −0.250 | −0.151 | 0.046 | 0.205 | 0.295 | 0.437 |
| (0.5, 0.167, 0) | −0.110 | −0.049 | 0.073 | 0.142 | 0.220 | 0.328 | 0.435 | 0.531 |
| (0.333, −0.333, 0.167) | −0.455 | −0.442 | −0.194 | −0.095 | −0.050 | 0.166 | 0.191 | 0.232 |
| (−0.333, −0.333, 0.167) | −0.482 | −0.415 | −0.300 | 0.050 | 0.255 | 0.431 | 0.471 | 0.570 |
| (−0.167, 0.167, 0.167) | −0.479 | −0.231 | −0.175 | −0.051 | 0.118 | 0.354 | 0.442 | 0.572 |
| (0.167, 0.5, 0.167) | −0.507 | −0.227 | −0.136 | −0.051 | 0.182 | 0.270 | 0.524 | 0.664 |
| (0.333, 0.333, 0.5) | −0.520 | −0.334 | −0.168 | −0.130 | −0.051 | 0.142 | 0.346 | 0.806 |
| (0.167, 0, 0.5) | −0.354 | −0.260 | −0.128 | 0.052 | 0.125 | 0.246 | 0.558 | 0.650 |
| (−0.333, 0.333, 0.5) | −0.535 | −0.436 | −0.210 | 0.053 | 0.168 | 0.224 | 0.375 | 0.474 |
| (0, 0, 0.167) | −0.282 | −0.225 | −0.118 | 0.054 | 0.087 | 0.220 | 0.276 | 0.501 |
| (0.167, 0, 0.333) | −0.309 | −0.193 | −0.151 | −0.090 | 0.054 | 0.218 | 0.269 | 0.369 |
| (0.167, 0, 0) | −0.367 | −0.328 | −0.168 | −0.073 | 0.056 | 0.138 | 0.246 | 0.462 |
| (−0.333, 0.167, 0) | −0.259 | −0.178 | −0.056 | 0.059 | 0.159 | 0.255 | 0.292 | 0.440 |
| (0.333, 0.167, 0.167) | −0.384 | −0.344 | −0.168 | 0.059 | 0.150 | 0.414 | 0.536 | 0.622 |
| (0.333, 0.333, 0.167) | −0.489 | −0.390 | −0.228 | −0.127 | 0.059 | 0.288 | 0.356 | 0.648 |
| (0.167, 0.5, 0.333) | −0.543 | −0.312 | −0.156 | −0.059 | 0.341 | 0.585 | 0.690 | 0.885 |
| (−0.167, −0.333, 0.333) | −0.316 | −0.212 | −0.145 | −0.061 | 0.235 | 0.268 | 0.312 | 0.543 |
| (−0.167, 0.333, 0.167) | −0.466 | −0.258 | −0.062 | 0.248 | 0.411 | 0.559 | 0.581 | 0.668 |
| (0, −0.167, 0.333) | −0.175 | −0.064 | 0.067 | 0.197 | 0.269 | 0.392 | 0.472 | 0.599 |
| (0.5, 0.167, 0.5) | −0.709 | −0.429 | −0.355 | −0.236 | −0.136 | 0.067 | 0.154 | 0.376 |
| (−0.167, 0.333, 0.333) | −0.311 | −0.138 | −0.071 | 0.070 | 0.150 | 0.353 | 0.472 | 0.731 |
| (0.5, −0.333, 0.333) | −0.603 | −0.550 | −0.475 | −0.389 | −0.256 | 0.071 | 0.598 | 0.616 |
| (0, 0.333, 0) | −0.296 | −0.249 | 0.073 | 0.123 | 0.274 | 0.335 | 0.529 | 0.695 |
| (0.333, 0.333, 0.333) | −0.541 | −0.216 | −0.141 | −0.077 | 0.110 | 0.337 | 0.416 | 0.634 |
| (0.167, 0.5, 0.5) | −0.414 | −0.134 | −0.080 | 0.119 | 0.212 | 0.302 | 0.417 | 0.620 |
| (0.167, 0.167, 0) | −0.518 | −0.387 | −0.316 | −0.081 | 0.128 | 0.291 | 0.334 | 0.549 |
| (0.333, 0, 0.333) | −0.417 | −0.249 | −0.188 | −0.147 | −0.081 | 0.111 | 0.335 | 0.379 |
| (0, 0.333, 0.167) | −0.585 | −0.279 | −0.082 | 0.128 | 0.310 | 0.773 | 0.968 | 1.040 |
| (−0.167, −0.167, 0.167) | −0.339 | −0.307 | −0.223 | −0.084 | 0.109 | 0.205 | 0.319 | 0.432 |
| (0.167, −0.333, 0.167) | −0.308 | −0.210 | −0.087 | 0.174 | 0.245 | 0.328 | 0.544 | 0.622 |
| (0, 0.5, 0.5) | −0.555 | −0.311 | −0.168 | 0.090 | 0.142 | 0.245 | 0.336 | 0.655 |
| (−0.167, −0.333, 0.167) | −0.427 | −0.255 | −0.194 | −0.091 | 0.112 | 0.345 | 0.446 | 0.542 |
| (0.167, 0.5, 0) | −0.428 | −0.167 | −0.103 | 0.093 | 0.147 | 0.249 | 0.468 | 0.557 |
| (0.333, 0.333, 0) | −0.501 | −0.300 | −0.238 | −0.094 | 0.242 | 0.379 | 0.517 | 0.617 |
| (0.5, 0.5, 0) | −0.461 | −0.422 | −0.248 | −0.229 | 0.096 | 0.238 | 0.301 | 0.324 |
| (−0.167, 0.167, 0.5) | −0.231 | −0.164 | 0.096 | 0.184 | 0.234 | 0.498 | 0.566 | 0.672 |
| (0.5, 0.5, 0.5) | −0.658 | −0.522 | −0.217 | −0.178 | 0.100 | 0.186 | 0.318 | 0.427 |
| (−0.333, −0.333, 0.333) | −0.551 | −0.398 | −0.250 | 0.102 | 0.236 | 0.387 | 0.450 | 0.583 |
| (−0.167, 0.333, 0) | −0.420 | −0.257 | 0.103 | 0.261 | 0.351 | 0.389 | 0.491 | 0.501 |
| (−0.333, 0.333, 0) | −0.323 | −0.262 | −0.192 | −0.127 | 0.106 | 0.159 | 0.373 | 0.480 |
| (0.167, −0.333, 0.333) | −0.378 | −0.313 | 0.109 | 0.205 | 0.294 | 0.338 | 0.457 | 0.529 |
| (0.333, 0, 0) | −0.415 | −0.373 | −0.188 | −0.116 | 0.282 | 0.451 | 0.527 | 0.651 |
| (0, 0.167, 0.5) | −0.198 | −0.118 | 0.164 | 0.225 | 0.289 | 0.343 | 0.640 | 0.816 |
| (0, 0.333, 0.333) | −0.239 | −0.209 | 0.120 | 0.193 | 0.367 | 0.669 | 0.806 | 0.883 |
| (0.5, 0.5, 0.333) | −0.647 | −0.531 | −0.285 | −0.177 | −0.131 | 0.126 | 0.357 | 0.436 |
| (0, −0.333, 0.333) | −0.299 | −0.251 | −0.221 | 0.134 | 0.191 | 0.446 | 0.503 | 0.561 |

For the density VASP printed:

```
       N       E                     dE             d eps       ncg     rms          rms(c)
DAV:   1    -0.223861547113E+04   -0.22386E+04   -0.23615E+01 32850   0.402E+01    0.189E+01
DAV:   2    -0.223781481428E+04    0.80066E+00   -0.69698E+00 36735   0.283E+01    0.138E+01
DAV:   3    -0.223785728408E+04   -0.42470E-01   -0.14488E+00 35535   0.134E+01    0.664E+00
DAV:   4    -0.223788269817E+04   -0.25414E-01   -0.73874E-01 35880   0.989E+00    0.177E+00
DAV:   5    -0.223787988060E+04    0.28176E-02   -0.18024E-01 38085   0.380E+00    0.735E-01
DAV:   6    -0.223788575236E+04   -0.58718E-02   -0.80880E-02 35715   0.195E+00    0.353E-01
DAV:   7    -0.223788745875E+04   -0.17064E-02   -0.27098E-02 26355   0.174E+00    0.209E-01
DAV:   8    -0.223788787875E+04   -0.42000E-03   -0.96732E-03 18840   0.958E-01    0.143E-01
DAV:   9    -0.223788857325E+04   -0.69450E-03   -0.71651E-03 17595   0.368E-01    0.916E-02
DAV:  10    -0.223788858867E+04   -0.15421E-04   -0.56776E-04 14655   0.171E-01    0.615E-02
DAV:  11    -0.223788856609E+04    0.22580E-04   -0.10611E-04 12690   0.106E-01    0.374E-02
DAV:  12    -0.223788849153E+04    0.74560E-04   -0.57399E-05 12540   0.758E-02    0.147E-02
DAV:  13    -0.223788849235E+04   -0.81456E-06   -0.44825E-05 12495   0.657E-02
   1 F= -.22378885E+04 E0= -.22378565E+04  d E =-.639648E-01
```

### The Fermi surface

Counting the electrons on the fine mesh at 300 K puts the Fermi level −5 meV from VASP's. The sheets are:

| Band | Share of the zone filled | States per eV and cell | Speed (10⁶ m/s) | Width (eV) |
| --- | --- | --- | --- | --- |
| 500 | 0.984 | 0.736 | 0.36 | 0.59 |
| 501 | 0.830 | 3.52 | 0.40 | 0.64 |
| 502 | 0.504 | 6.25 | 0.34 | 0.65 |
| 503 | 0.169 | 3.47 | 0.38 | 0.78 |
| 504 | 0.013 | 0.544 | 0.31 | 0.87 |

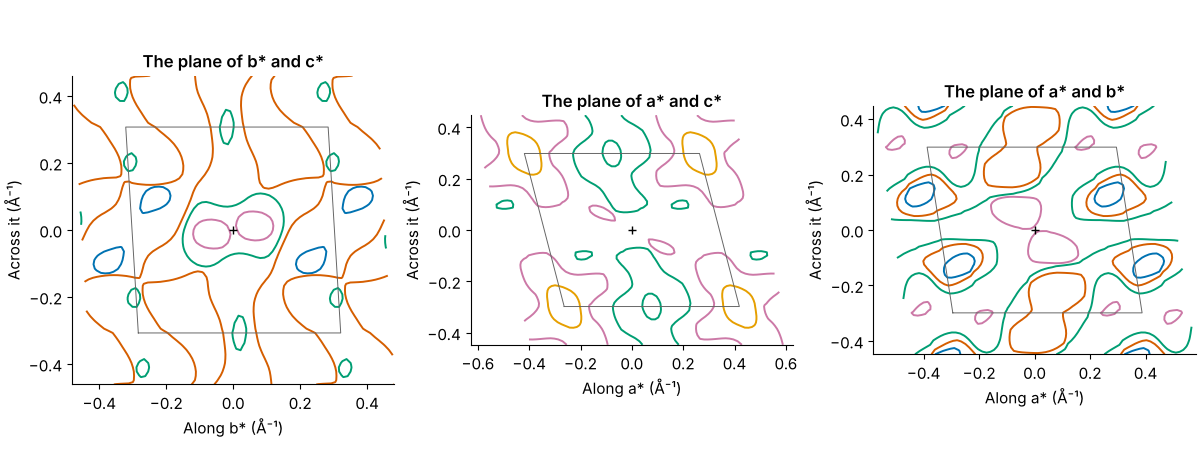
The Fermi surface of Na4Tl2Zn12Ag3Hg3Au36 (F2), cut by three planes through Γ, which the cross marks. The grey outline is one cell of the reciprocal lattice, whose a*, b* and c* lie along the Cartesian directions (0.95, −0.17, −0.25), (0.00, 1.00, −0.06) and (0.00, 0.00, 1.00). Colours tell the bands apart.

### Conduction

With one time τ between collisions, σ/τ = e² ∑ vv (−∂f/∂E) over a unit volume. At 300 K, in 10¹⁹ S/(m s), it is:

```
   11.409     0.284    -0.033
    0.284    11.210    -0.420
   -0.033    -0.420     7.743
```

Each principal value gives a plasma energy ħ√(σ/τε₀). With one free path λ instead, σ/λ is the same sum with each term over its speed. In 10¹⁴ S/m² it is:

```
    2.848     0.024     0.075
    0.024     2.793    -0.117
    0.075    -0.117     2.074
```

5 bands cross the Fermi level, with 0.24 states per eV and atom and a root mean square speed of 0.36×10⁶ m/s. The unscreened plasma energies along the principal axes are 1.9, 2.3 and 2.4 eV. The product of the resistivity and the free path is 39×10⁻¹⁶ Ω m², the inverse of the mean σ/λ, which is for grains side by side.

| T (K) | Fermi level (meV) | States per eV and atom | σ/τ (S/(m s)) | σ/τ on the coarser mesh | S (μV/K) | S on the coarser mesh |
| --- | --- | --- | --- | --- | --- | --- |
| 300 | −5 | 0.244 | 1.01×10²⁰ | 3.30×10¹⁹ | +0.3 | −7.7 |
| 600 | −4 | 0.247 | 1.00×10²⁰ | 3.18×10¹⁹ | −0.6 | −19.4 |
| 900 | −3 | 0.249 | 1.00×10²⁰ | 3.12×10¹⁹ | −2.6 | −27.2 |

### Limits

The cell has an odd number of electrons, so without spin polarisation it must come out as a metal. A doubled cell or magnetic order may open a gap, and this calculation tried neither. With the bands that adjoin them, those at the Fermi level span at least 2.4 eV. A large cell folds its bands, so one band's width doesn't show that the electrons are localised. Two bands touch within 0.1 eV of the Fermi level. The Fourier series rounds that crossing, which tends to make the density of states too high and the speeds too low. Spin–orbit coupling, which is strong on Au, Hg and Tl, may split bands and reshape the sheets. A mesh twice as coarse, on the same density, changes the mean σ/τ by 67%, and a Fourier series smooths the places where bands cross. Spin–orbit coupling is left out. The time between collisions wasn't calculated, since that needs the coupling to phonons, so no resistivity is predicted. One time for all carriers often gives a metal's Seebeck coefficient the wrong sign.
